# Compression and biaxial strain: Y3Ga5B8O24, polymorph F1

The nominal charges in Y3Ga5B8O24 are Y +3, Ga +3, B +3 and O -2.

## Compression and biaxial strain of Y3Ga5B8O24, polymorph F1

The elastic constants hold for small strains. These calculations go further, to see how the crystal stiffens under pressure, which of its bonds give way, and what it would cost to hold it to a substrate. They also follow its gap.

The values are for this polymorph's structure F1-1.

### The set-up

The settings and the unstrained structure are those of the elastic constants: VASP with plane waves up to 600 eV and r²SCAN+rVV10, in a cell of 40 atoms with a 4×2×2 k-mesh. There is no spin polarisation or spin–orbit coupling. Normal stresses first have the finite basis's offset taken off, which the strained cells put at 0.477 GPa, with tension positive, times the unstrained volume over the cell's own. The unstrained cell keeps a stress of -0.098 -0.098 -0.098 0.001 -0.002 0.002 GPa, with tension positive and in the order xx, yy, zz, yz, xz, xy. All pressures, stresses and energies here are counted from the unstrained cell's. A gap is the least over the k-mesh and the two k-points at which an earlier k-mesh had its band edges, so an edge that moved elsewhere, or to another k-point that was equivalent before the strain, would be missed. The k-points are in the calculated cell's reciprocal vectors. A relaxation starts from a guess in the open learned potential PET-OMat, as far as that stays near the start, and DFT takes it to forces under 10 meV/Å, or 20 after eight points. One that doesn't get there may end by repeating its best geometry. For each point the listings have VASP's last cycle, its energy in eV and its stress, and then the largest force. The stress is in kbar, in the order xx, yy, zz, xy, yz, zx, and is positive in compression, so a tenth of the mean of the first three is a pressure in GPa. The unstrained cell's last point was:

```
DAV:  14    -0.422054008860E+03    0.11220E-07   -0.65327E-10  2496   0.126E-04
   1 F= -.42205401E+03 E0= -.42205401E+03  d E =-.569004E-44
  in kB      -3.79136    -3.79603    -3.79279    -0.02229    -0.00702     0.02247
```

The levels, in eV, are:

```
on the mesh  k = 0.5000 0.5000 0.0000  highest filled 3.5322  lowest empty 9.6324
on the mesh  k = 0.0000 0.0000 0.0000  highest filled 3.4783  lowest empty 8.5723
at an edge   k = 0.4000 0.3333 0.0000  highest filled 3.4955  lowest empty 9.6606
at an edge   k = 0.0000 0.0000 0.0000  highest filled 3.4783  lowest empty 8.5724
```

The gap is 8.5723 − 3.5322 = 5.0401 eV.

### Under pressure

At each pressure the cell and the atoms relax to the least enthalpy, E + PV. The cell keeps its atoms and whatever symmetry it has, so a transition that needs a larger or less symmetric one would not show. Space groups are those found within 0.01 Å.

At a target of 3.00 GPa the points were:

```
point 1
DAV:  15    -0.421993515251E+03   -0.14803E-05   -0.80479E-07  3648   0.597E-03
   1 F= -.42199352E+03 E0= -.42199352E+03  d E =-.409292E-41
  in kB      25.45090    25.37114    26.62113    -0.00412    -0.01391    -0.03049
  largest force 14.9 meV/Å
point 2
DAV:   6    -0.421993678223E+03    0.11136E-05   -0.35790E-06  3624   0.155E-02
   1 F= -.42199368E+03 E0= -.42199368E+03  d E =-.545985E-26
  in kB      26.20812    26.22152    26.09843    -0.02254    -0.00821     0.04600
  largest force 9.9 meV/Å
```

The last point's cell, positions and forces are:

```
  volume of cell :      381.40
      direct lattice vectors                 reciprocal lattice vectors
     4.679693599 -0.000642293 -0.000747981     0.213689009 -0.000986927 -0.000372163
     0.037568727  8.134474260 -0.000279918     0.000011426  0.122932349 -0.034078907
     0.030277356  2.777480164 10.019174216     0.000015953  0.000003361  0.099807645

 POSITION                                       TOTAL-FORCE (eV/Angst)
 -----------------------------------------------------------------------------------
      4.68405      4.08634      3.53006        -0.000276      0.000234      0.000197
      4.71129      9.48587      8.68736         0.000079      0.000058     -0.001247
      0.03624      1.42544      1.33078        -0.000079     -0.000058      0.001247
      0.06349      6.82498      6.48809         0.000276     -0.000234     -0.000197
      2.40389      8.16431      3.56978        -0.000051      0.000397     -0.000312
      2.40145      5.54378      8.77010        -0.000117      0.000237      0.000414
      2.34609      5.36753      1.24804         0.000117     -0.000237     -0.000414
      2.34365      2.74700      6.44836         0.000051     -0.000397      0.000312
      0.58935      5.31833      3.61895        -0.001327      0.001718      0.004204
      0.58099      2.59794      8.68061        -0.000076      0.000372     -0.000475
      3.31303      3.99604      3.54343        -0.000309      0.000282      0.001435
      3.35101      9.43426      8.65297         0.000143     -0.000161     -0.000458
      0.77802      2.96634      3.59163        -0.000466     -0.000004     -0.000159
      3.10238      4.37323      8.64804         0.000932      0.001591      0.001525
      1.39653      1.47705      1.36518        -0.000143      0.000161      0.000458
      1.43451      6.91527      6.47471         0.000309     -0.000282     -0.001435
      3.95977      2.57072      1.17999        -0.000553     -0.001199     -0.002892
      1.54681      3.86712      6.40504         0.000649     -0.000006     -0.000285
      4.16655      8.31337      1.33754         0.000076     -0.000372      0.000475
      4.15819      5.59298      6.39920         0.001327     -0.001718     -0.004204
      2.93129      1.28022      3.60090        -0.000028     -0.000269      0.000315
      3.09501      6.73121      8.82781        -0.004897      0.001917      0.008353
      1.05046      8.00262      3.66618        -0.000217      0.000521     -0.000436
      1.01700      5.48130      8.84833        -0.000305     -0.000023     -0.001665
      3.20073      7.04420      3.61310        -0.000649      0.000006      0.000285
      0.78777      8.34059      8.83816         0.000553      0.001199      0.002892
      3.73054      5.43001      1.16981         0.000305      0.000023      0.001665
      3.69708      2.90869      6.35197         0.000217     -0.000521      0.000436
      1.64516      6.53808      1.37011        -0.000932     -0.001591     -0.001525
      3.96952      7.94497      6.42652         0.000466      0.000004      0.000159
      1.65253      4.18010      1.19033         0.004897     -0.001917     -0.008353
      1.81625      9.63109      6.41724         0.000028      0.000269     -0.000315
      2.35206      2.76031      2.41147        -0.000245     -0.000413      0.000562
      4.69782      4.13594      7.57041         0.000096     -0.001305      0.000719
      0.04971      6.77537      2.44773        -0.000096      0.001305     -0.000719
      2.39548      8.15101      7.60668         0.000245      0.000413     -0.000562
      0.01878      4.06724     -0.00014         0.000000     -0.000000      0.000000
      2.33985     -0.00032     -0.00037         0.000000     -0.000000      0.000000
      2.37377      5.45566      5.00907         0.000000     -0.000000      0.000000
      0.01514      1.38874      5.00959         0.000000     -0.000000      0.000000
 -----------------------------------------------------------------------------------
    total drift:                                0.000000      0.000000      0.000000
```

The levels, in eV, are:

```
on the mesh  k = 0.5000 0.5000 0.0000  highest filled 3.6832  lowest empty 9.8629
on the mesh  k = 0.0000 0.0000 0.0000  highest filled 3.6305  lowest empty 8.8882
at an edge   k = 0.4000 0.3333 0.0000  highest filled 3.6448  lowest empty 9.9093
at an edge   k = 0.0000 0.0000 0.0000  highest filled 3.6305  lowest empty 8.8882
```

The gap is 8.8882 − 3.6832 = 5.2050 eV.

At a target of 7.00 GPa the points were:

```
point 1
DAV:  15    -0.421753733835E+03    0.77853E-09   -0.47439E-07  3648   0.507E-03
   1 F= -.42175373E+03 E0= -.42175373E+03  d E =-.411757E-36
  in kB      64.88248    64.71275    67.63611     0.02660     0.02738    -0.03085
  largest force 27.2 meV/Å
point 2
DAV:   7    -0.421757900444E+03    0.33066E-06   -0.29973E-06  3680   0.200E-02
   1 F= -.42175790E+03 E0= -.42175790E+03  d E =-.943413E-41
  in kB      65.95164    65.97318    65.84353    -0.00646     0.00137     0.04856
  largest force 15.7 meV/Å
point 3
DAV:   6    -0.421756882096E+03   -0.28431E-07   -0.17143E-06  3120   0.104E-02
   1 F= -.42175688E+03 E0= -.42175688E+03  d E =-.350539E-16
  in kB      66.20551    66.17859    66.00766    -0.01483    -0.02024     0.00008
  largest force 3.4 meV/Å
```

The last point's cell, positions and forces are:

```
  volume of cell :      373.94
      direct lattice vectors                 reciprocal lattice vectors
     4.659365069 -0.001588837 -0.000653002     0.214621141 -0.000947510 -0.000380856
     0.035755082  8.099271087 -0.000899111     0.000037273  0.123463912 -0.034448420
     0.029789097  2.764686234  9.908729834     0.000014147  0.000011141  0.100917958

 POSITION                                       TOTAL-FORCE (eV/Angst)
 -----------------------------------------------------------------------------------
      4.66250      4.06734      3.49394        -0.000452     -0.000337     -0.000498
      4.69073      9.44273      8.59289         0.000294      0.000303     -0.001191
      0.03418      1.41964      1.31428        -0.000294     -0.000303      0.001191
      0.06241      6.79503      6.41323         0.000452      0.000337      0.000498
      2.39061      8.12875      3.53362         0.000275      0.000380     -0.000563
      2.38752      5.51894      8.67299        -0.000047     -0.000162     -0.000168
      2.33739      5.34342      1.23419         0.000047      0.000162      0.000168
      2.33429      2.73362      6.37356        -0.000275     -0.000380      0.000563
      0.58516      5.29679      3.58351         0.001035     -0.000382     -0.001550
      0.57882      2.58814      8.58527         0.000481      0.000089     -0.000089
      3.29530      3.97775      3.50624        -0.000356      0.001465     -0.000466
      3.33462      9.39082      8.56037        -0.000021      0.000036      0.000790
      0.77475      2.95141      3.55180        -0.001069     -0.001121     -0.000700
      3.08619      4.35239      8.55037        -0.000061      0.000091      0.000669
      1.39029      1.47155      1.34681         0.000021     -0.000036     -0.000790
      1.42961      6.88461      6.40094         0.000356     -0.001465      0.000466
      3.93900      2.56089      1.16308        -0.000381      0.001138     -0.001409
      1.53682      3.84824      6.32815         0.000216      0.000792      0.000395
      4.14609      8.27423      1.32191        -0.000481     -0.000089      0.000089
      4.13975      5.56558      6.32367        -0.001035      0.000382      0.001550
      2.91600      1.27794      3.56351         0.000940     -0.000072     -0.000241
      3.07982      6.70294      8.73363         0.002136     -0.000541     -0.002611
      1.04132      7.96428      3.62822        -0.000718      0.000908     -0.000490
      1.00579      5.45613      8.74730        -0.000141      0.000990      0.000454
      3.18809      7.01413      3.57902        -0.000216     -0.000792     -0.000395
      0.78591      8.30148      8.74410         0.000381     -0.001138      0.001409
      3.71912      5.40623      1.15988         0.000141     -0.000990     -0.000454
      3.68359      2.89809      6.27896         0.000718     -0.000908      0.000490
      1.63872      6.50998      1.35681         0.000061     -0.000091     -0.000669
      3.95016      7.91095      6.35538         0.001069      0.001121      0.000700
      1.64509      4.15943      1.17355        -0.002136      0.000541      0.002611
      1.80891      9.58443      6.34367        -0.000940      0.000072      0.000241
      2.34222      2.74847      2.38388         0.000962     -0.000068      0.001703
      4.67946      4.11901      7.48840        -0.000060     -0.001036      0.000166
      0.04545      6.74335      2.41878         0.000060      0.001036     -0.000166
      2.38269      8.11390      7.52330        -0.000962      0.000068     -0.001703
      0.01788      4.04964     -0.00045         0.000000     -0.000000      0.000000
      2.32968     -0.00079     -0.00033         0.000000     -0.000000      0.000000
      2.36245      5.43118      4.95359         0.000000     -0.000000      0.000000
      0.01489      1.38234      4.95436         0.000000     -0.000000      0.000000
 -----------------------------------------------------------------------------------
    total drift:                               -0.000000      0.000000     -0.000000
```

The levels, in eV, are:

```
on the mesh  k = 0.5000 0.5000 0.0000  highest filled 3.8764  lowest empty 10.1475
on the mesh  k = 0.0000 0.0000 0.0000  highest filled 3.8244  lowest empty 9.2845
at an edge   k = 0.4000 0.3333 0.0000  highest filled 3.8359  lowest empty 10.2072
at an edge   k = 0.0000 0.0000 0.0000  highest filled 3.8245  lowest empty 9.2845
```

The gap is 9.2845 − 3.8764 = 5.4081 eV.

At a target of 15.00 GPa the points were:

```
point 1
DAV:  17    -0.420858065191E+03    0.11207E-05   -0.37369E-07  3648   0.353E-03
   1 F= -.42085807E+03 E0= -.42085807E+03  d E =-.158755E-38
  in kB     143.36383   143.00507   148.22534     0.05985     0.05372    -0.00558
  largest force 43.3 meV/Å
point 2
DAV:   7    -0.420863748191E+03    0.14743E-05   -0.16416E-05  5568   0.354E-02
   1 F= -.42086375E+03 E0= -.42086375E+03  d E =-.225946E-20
  in kB     145.64964   145.71281   145.98481    -0.00207     0.00379     0.00776
  largest force 11.1 meV/Å
point 3
DAV:   6    -0.420862771451E+03    0.60402E-06   -0.22317E-06  2992   0.120E-02
   1 F= -.42086277E+03 E0= -.42086277E+03  d E =-.595763E-36
  in kB     146.05474   146.02862   145.96720    -0.01852    -0.01321     0.01230
  largest force 2.4 meV/Å
```

The last point's cell, positions and forces are:

```
  volume of cell :      360.93
      direct lattice vectors                 reciprocal lattice vectors
     4.624788971 -0.002990540 -0.000689380     0.216225450 -0.000888542 -0.000387633
     0.033032596  8.039483762 -0.002406869     0.000075187  0.124375267 -0.035140004
     0.028670580  2.742393105  9.706545057     0.000015375  0.000030777  0.103014528

 POSITION                                       TOTAL-FORCE (eV/Angst)
 -----------------------------------------------------------------------------------
      4.62617      4.03538      3.42660         0.000215     -0.000465      0.000966
      4.65592      9.36846      8.41912        -0.000003     -0.000006     -0.000807
      0.03057      1.41043      1.28433         0.000003      0.000006      0.000807
      0.06032      6.74351      6.27685        -0.000215      0.000465     -0.000966
      2.36942      8.06841      3.46768         0.000147      0.000051     -0.000786
      2.36382      5.47649      8.49484         0.000170     -0.000801     -0.000312
      2.32267      5.30240      1.20861        -0.000170      0.000801      0.000312
      2.31707      2.71047      6.23577        -0.000147     -0.000051      0.000786
      0.57867      5.25959      3.51553         0.001028      0.000067     -0.001028
      0.57394      2.57020      8.41110         0.000365     -0.000457     -0.000041
      3.26604      3.94748      3.43712        -0.000029      0.000759     -0.001149
      3.30751      9.31566      8.39047        -0.000173     -0.000066      0.001123
      0.76884      2.92643      3.47894        -0.000255     -0.002099     -0.001086
      3.05683      4.31627      8.37103         0.000178     -0.000619      0.001168
      1.37898      1.46323      1.31298         0.000173      0.000066     -0.001123
      1.42045      6.83140      6.26633         0.000029     -0.000759      0.001149
      3.90336      2.54414      1.13250        -0.000618      0.001087     -0.001505
      1.51708      3.81419      6.18678        -0.000576      0.001120      0.000368
      4.11255      8.20869      1.29235        -0.000365      0.000457      0.000041
      4.10782      5.51930      6.18792        -0.001028     -0.000067      0.001028
      2.88920      1.27442      3.49518         0.001067      0.000110     -0.001621
      3.05594      6.65283      8.55736        -0.000293     -0.000637      0.000091
      1.02789      7.89754      3.55909        -0.000807      0.000621     -0.000963
      0.98767      5.41388      8.56494        -0.000218      0.000639      0.000495
      3.16941      6.96470      3.51666         0.000576     -0.001120     -0.000368
      0.78313      8.23475      8.57095         0.000618     -0.001087      0.001505
      3.69882      5.36501      1.13851         0.000218     -0.000639     -0.000495
      3.65860      2.88135      6.14436         0.000807     -0.000621      0.000963
      1.62966      6.46262      1.33242        -0.000178      0.000619     -0.001168
      3.91765      7.85246      6.22450         0.000255      0.002099      0.001086
      1.63055      4.12606      1.14609         0.000293      0.000637     -0.000091
      1.79729      9.50446      6.20827        -0.001067     -0.000110      0.001621
      2.32523      2.72937      2.33334         0.000935     -0.000423      0.001315
      4.64702      4.08953      7.33985         0.000021     -0.001003     -0.000777
      0.03947      6.68935      2.36360        -0.000021      0.001003      0.000777
      2.36126      8.04951      7.37010        -0.000935      0.000423     -0.001315
      0.01652      4.01974     -0.00120        -0.000000      0.000000     -0.000000
      2.31239     -0.00150     -0.00034        -0.000000      0.000000     -0.000000
      2.34325      5.38944      4.85172        -0.000000      0.000000     -0.000000
      0.01434      1.37120      4.85327        -0.000000      0.000000     -0.000000
 -----------------------------------------------------------------------------------
    total drift:                               -0.000000     -0.000008      0.000003
```

The levels, in eV, are:

```
on the mesh  k = 0.5000 0.5000 0.0000  highest filled 4.2396  lowest empty 10.6571
on the mesh  k = 0.0000 0.0000 0.5000  highest filled 4.1563  lowest empty 9.9860
at an edge   k = 0.4000 0.3333 0.0000  highest filled 4.1953  lowest empty 10.7281
at an edge   k = 0.0000 0.0000 0.0000  highest filled 4.1891  lowest empty 10.0029
```

The gap is 9.9860 − 4.2396 = 5.7464 eV.

Together, the points are:

| pressure (GPa) | volume (Å³/atom) | energy (meV/atom) | a, b, c (Å) | space group | gap (eV) | B–O (Å) | Ga–O (Å) | Y–O (Å) |
| --- | --- | --- | --- | --- | --- | --- | --- | --- |
| 0.000 | 9.688 | 0.00 | 4.6965, 8.1642, 10.4849 | P-1 | 5.040 | 1.3757 | 2.0021 | 2.2664 |
| 3.005 | 9.535 | 1.51 | 4.6797, 8.1346, 10.3971 | P-1 | 5.205 | 1.3726 | 1.9907 | 2.2527 |
| 7.010 | 9.349 | 7.43 | 4.6594, 8.0994, 10.2872 | P-1 | 5.408 | 1.3688 | 1.9767 | 2.2361 |
| 15.016 | 9.023 | 29.78 | 4.6248, 8.0396, 10.0866 | P-1 | 5.746 | 1.3617 | 1.9522 | 2.2073 |

By 15.02 GPa the crystal's lengths have changed by -2.34% on average, and its mean bond lengths by -1.01% for B–O, -2.49% for Ga–O and -2.61% for Y–O. The columns of bonds follow the same pairs of atoms at every pressure, those that at rest are within 1.2 times an atom's nearest distance and under 1 Å longer than the sum of the covalent radii, or else under 1.1 times that sum, counting only a cation's distances to anions.

The Birch–Murnaghan equation of third order is P = (3K/2)(x⁷ − x⁵)[1 + (3/4)(K′ − 4)(x² − 1)], with x = (V₀/V)^(1/3). With V₀ held at 9.688 Å³/atom, a fit to 4 points gives K = 182.4 ± 0.1 GPa and K′ = 4.11 ± 0.02, where the error bars are the standard errors of the fit. It returns the pressures 0.000 3.006 7.009 15.016 GPa, and misses none by more than 0.002. A single crystal under pressure has the same stress everywhere, so K should equal Reuss's bound from the elastic tensor, which is 181.2 GPa.

The parabola through the three points nearest to zero pressure gives the gap a slope of +56.7 ± 0.6 meV/GPa. Against the logarithm of the volume the slope, which is the gap's deformation potential, is -10.36 ± 0.28 eV. The error bar is the largest change as further points join the fit.

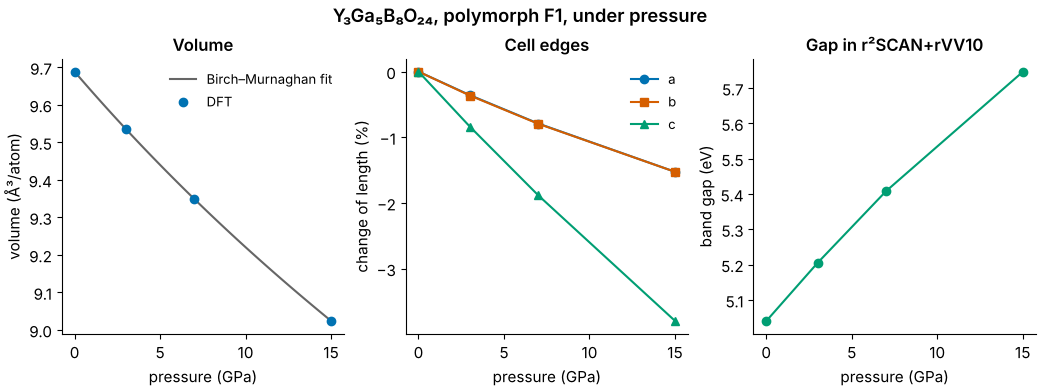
The volume of polymorph F1 against pressure (left), and the change in its cell's edges (middle) and its gap in DFT (right). That is the conventional P-1 cell of these runs, whose a, b and c at rest are 4.70, 8.16 and 10.48 Å. At 15.02 GPa the volume is 6.9% smaller than at rest.

### As a strained film

The (0 0 1) planes are the lattice's most widely spaced, with the normal (0.00, 0.00, 1.00), and are the one orientation tried for a film. That plane is stretched or squeezed equally in all directions, as a substrate would hold it, with a positive misfit for a stretch, while the atoms, the thickness and the tilt of the cell's third axis relax. The cell is bulk crystal, with no surface or interface.

At a misfit of -2.0% the points were:

```
point 1
DAV:  21    -0.421655274195E+03   -0.41661E-06   -0.31611E-07  3240   0.314E-03
   1 F= -.42165527E+03 E0= -.42165527E+03  d E =-.224835E-25
  in kB      77.31555    74.19332    -5.63001    -0.20232    -0.00461    -0.14310
  largest force 61.8 meV/Å
point 2
DAV:   9    -0.421657761996E+03    0.15769E-05   -0.41800E-06  3448   0.174E-02
   1 F= -.42165776E+03 E0= -.42165776E+03  d E =-.882705E-14
  in kB      78.82348    76.79774    -3.51470     0.17008    -0.12268     0.12354
  largest force 21.5 meV/Å
point 3
DAV:   6    -0.421657993565E+03    0.15244E-05   -0.17178E-05  5672   0.220E-02
   1 F= -.42165799E+03 E0= -.42165799E+03  d E =-.309515E-38
  in kB      78.86959    76.31015    -3.82520    -0.11830     0.09613    -0.01385
  largest force 4.5 meV/Å
```

The last point's cell, positions and forces are:

```
  volume of cell :      380.06
      direct lattice vectors                 reciprocal lattice vectors
     4.602565732  0.000082405 -0.001259412     0.217270045 -0.001037002 -0.000336118
     0.038190932  8.000858651  0.002491789    -0.000011302  0.124996956 -0.033125360
     0.029022996  2.735328285 10.321620203     0.000026513 -0.000030303  0.096891970

 POSITION                                       TOTAL-FORCE (eV/Angst)
 -----------------------------------------------------------------------------------
      4.60455      4.02028      3.61967         0.000115      0.000070      0.000594
      4.63837      9.34064      8.94244         0.000036     -0.000675      0.001149
      0.03141      1.39563      1.38042        -0.000036      0.000675     -0.001149
      0.06523      6.71599      6.70318        -0.000115     -0.000070     -0.000594
      2.36545      8.03289      3.66754        -0.000097     -0.000559      0.000624
      2.35832      5.45240      9.03413        -0.000274     -0.000209     -0.000119
      2.31146      5.28387      1.28872         0.000274      0.000209      0.000119
      2.30433      2.70338      6.65531         0.000097      0.000559     -0.000624
      0.60159      5.23869      3.71886         0.000549      0.000192      0.001998
      0.59034      2.57720      8.93185         0.000161      0.001877      0.000856
      3.23681      3.95350      3.62588        -0.001958      0.002113     -0.003009
      3.28271      9.30143      8.90008        -0.000485      0.001069     -0.000014
      0.75663      2.89204      3.67966        -0.000765     -0.000448     -0.001556
      3.04743      4.28263      8.89205        -0.000182     -0.001275     -0.000800
      1.38707      1.43484      1.42278         0.000485     -0.001069      0.000014
      1.43297      6.78277      6.69697         0.001958     -0.002113      0.003009
      3.88325      2.53557      1.20488        -0.003170     -0.001434     -0.002910
      1.52177      3.82751      6.60534        -0.002729     -0.000943     -0.003265
      4.07944      8.15907      1.39100        -0.000161     -0.001877     -0.000856
      4.06819      5.49758      6.60399        -0.000549     -0.000192     -0.001998
      2.90322      1.27266      3.69651         0.000135      0.001588      0.000049
      3.05121      6.63445      9.10161        -0.001161      0.000498      0.000512
      1.01578      7.88237      3.77602        -0.000316     -0.000775      0.003531
      0.98069      5.38763      9.13114        -0.001118     -0.000266      0.000987
      3.14801      6.90876      3.71751         0.002729      0.000943      0.003265
      0.78653      8.20069      9.11797         0.003170      0.001434      0.002910
      3.68909      5.34864      1.19172         0.001118      0.000266     -0.000987
      3.65400      2.85390      6.54684         0.000316      0.000775     -0.003531
      1.62235      6.45364      1.43081         0.000182      0.001275      0.000800
      3.91315      7.84423      6.64319         0.000765      0.000448      0.001556
      1.61857      4.10182      1.22124         0.001161     -0.000498     -0.000512
      1.76655      9.46361      6.62634        -0.000135     -0.001588     -0.000049
      2.31174      2.71604      2.47843         0.000690      0.000119     -0.000544
      4.61943      4.07088      7.80013         0.000807      0.000016      0.000506
      0.05035      6.66539      2.52273        -0.000807     -0.000016     -0.000506
      2.35804      8.02023      7.84442        -0.000690     -0.000119      0.000544
      0.01910      4.00043      0.00125         0.000000      0.000000      0.000000
      2.30128      0.00004     -0.00063         0.000000      0.000000      0.000000
      2.33489      5.36813      5.16143         0.000000      0.000000      0.000000
      0.01451      1.36766      5.16081         0.000000      0.000000      0.000000
 -----------------------------------------------------------------------------------
    total drift:                                0.000000     -0.000000     -0.000000
```

The levels, in eV, are:

```
on the mesh  k = 0.5000 0.5000 0.0000  highest filled 3.7690  lowest empty 9.8518
on the mesh  k = 0.0000 0.0000 0.0000  highest filled 3.7092  lowest empty 8.9619
at an edge   k = 0.4000 0.3333 0.0000  highest filled 3.7303  lowest empty 9.8958
at an edge   k = 0.0000 0.0000 0.0000  highest filled 3.7092  lowest empty 8.9620
```

The gap is 8.9619 − 3.7690 = 5.1929 eV.

At a misfit of +2.0% the points were:

```
point 1
DAV:  12    -0.421688151671E+03    0.32063E-06   -0.11850E-06  3640   0.652E-03
   1 F= -.42168815E+03 E0= -.42168815E+03  d E =-.104131E-18
  in kB     -78.33932   -76.93414    -1.74904     0.19989     0.23025     0.05289
  largest force 43.0 meV/Å
point 2
DAV:   9    -0.421689324411E+03   -0.40059E-06   -0.94781E-07  3352   0.611E-03
   1 F= -.42168932E+03 E0= -.42168932E+03  d E =-.831984E-14
  in kB     -80.16807   -78.35298    -3.63540     0.41957    -0.03248     0.06350
  largest force 8.6 meV/Å
```

The last point's cell, positions and forces are:

```
  volume of cell :      395.30
      direct lattice vectors                 reciprocal lattice vectors
     4.790425641  0.000086123  0.001319661     0.208749865 -0.000996467 -0.000468777
     0.039749641  8.327423335 -0.000571784     0.000007332  0.120082764 -0.034452291
     0.035823317  2.842975875  9.909142525    -0.000027800  0.000007062  0.100914980

 POSITION                                       TOTAL-FORCE (eV/Angst)
 -----------------------------------------------------------------------------------
      4.79679      4.18648      3.50465        -0.000364     -0.000251      0.001394
      4.82239      9.70527      8.60022         0.001119      0.000516     -0.001444
      0.04360      1.46522      1.30967        -0.001119     -0.000516      0.001444
      0.06921      6.98401      6.40524         0.000364      0.000251     -0.001394
      2.46968      8.35920      3.53700         0.001063      0.000909      0.008448
      2.46620      5.67900      8.67782        -0.001366     -0.000981     -0.000506
      2.39980      5.49149      1.23207         0.001366      0.000981      0.000506
      2.39632      2.81129      6.37289        -0.001063     -0.000909     -0.008448
      0.58480      5.43464      3.58449        -0.000140      0.000941     -0.002058
      0.58013      2.63549      8.59407        -0.000309     -0.000618     -0.001353
      3.41647      4.07554      3.52271         0.000045     -0.000647     -0.000176
      3.45084      9.64455      8.56682         0.000259     -0.000706     -0.001465
      0.79932      3.06630      3.56982         0.000808      0.000366     -0.001144
      3.17964      4.50016      8.57039         0.001611     -0.000441     -0.000582
      1.41516      1.52594      1.34307        -0.000259      0.000706      0.001465
      1.44952      7.09495      6.38718        -0.000045      0.000647      0.000176
      4.07037      2.62052      1.18137         0.000330     -0.000441     -0.002425
      1.58791      3.93697      6.33901        -0.000547      0.000367      0.001019
      4.28587      8.53499      1.31582         0.000309      0.000618      0.001353
      4.28120      5.73585      6.32540         0.000140     -0.000941      0.002058
      2.98882      1.29475      3.56998        -0.000592     -0.001171     -0.000590
      3.16341      6.87633      8.72377        -0.001885      0.001283      0.000911
      1.10553      8.19112      3.62438        -0.000844     -0.000370     -0.002920
      1.07234      5.62010      8.74603         0.001796      0.001744      0.000689
      3.27809      7.23351      3.57088         0.000547     -0.000367     -0.001019
      0.79563      8.54996      8.72852        -0.000330      0.000441      0.002425
      3.79365      5.55039      1.16386        -0.001796     -0.001744     -0.000689
      3.76047      2.97936      6.28551         0.000844      0.000370      0.002920
      1.68635      6.67032      1.33950        -0.001611      0.000441      0.000582
      4.06668      8.10418      6.34007        -0.000808     -0.000366      0.001144
      1.70259      4.29415      1.18613         0.001885     -0.001283     -0.000911
      1.87718      9.87573      6.33991         0.000592      0.001171      0.000590
      2.40368      2.82860      2.39006         0.000774     -0.003737      0.007646
      4.80036      4.22682      7.48241         0.005604     -0.000611      0.002605
      0.06564      6.94367      2.42748        -0.005604      0.000611     -0.002605
      2.46232      8.34189      7.51983        -0.000774      0.003737     -0.007646
      0.01987      4.16371     -0.00029        -0.000000     -0.000000      0.000000
      2.39521      0.00004      0.00066        -0.000000      0.000000      0.000000
      2.43300      5.58524      4.95495         0.000000      0.000000      0.000000
      0.01791      1.42149      4.95457        -0.000000      0.000000      0.000000
 -----------------------------------------------------------------------------------
    total drift:                               -0.000000      0.000000     -0.000000
```

The levels, in eV, are:

```
on the mesh  k = 0.5000 0.5000 0.0000  highest filled 3.3268  lowest empty 9.3475
on the mesh  k = 0.0000 0.0000 0.0000  highest filled 3.2816  lowest empty 8.1220
at an edge   k = 0.4000 0.3333 0.0000  highest filled 3.2953  lowest empty 9.2823
at an edge   k = 0.0000 0.0000 0.0000  highest filled 3.2817  lowest empty 8.1221
```

The gap is 8.1220 − 3.3268 = 4.7952 eV.

The stress that the unstrained cell keeps does work on any strain, which would favour one sign. So the strain energy is the energy less V₀ σ₀:ε, where ε is the whole strain of the relaxed cell. Together, the points are:

| misfit (%) | energy (meV/atom) | strain energy (meV/atom) | from the elastic tensor (meV/atom) | mean tension in the plane (GPa) | strain along the normal (%) | space group | gap (eV) |
| --- | --- | --- | --- | --- | --- | --- | --- |
| -2.0 | 9.90 | 9.79 | 9.49 | -8.148 | 2.11 | P-1 | 5.193 |
| 0.0 | 0.00 | 0.00 | 0.00 | 0.000 | 0.00 | P-1 | 5.040 |
| 2.0 | 9.12 | 9.24 | 9.49 | 7.556 | -1.96 | P-1 | 4.795 |

The elastic tensor gives this plane a biaxial modulus M of 392.4 GPa, an energy of M e² per volume, and a strain along the normal of -1.02 e. The strain energies depart from that as the response stops being linear.

A strain can split a band edge or change which band it is, so the gap's slope is given for each side, from the unstrained point and the nearest other. For each 1% by which the misfit rises it is -76 meV when squeezed and -122 meV when stretched.

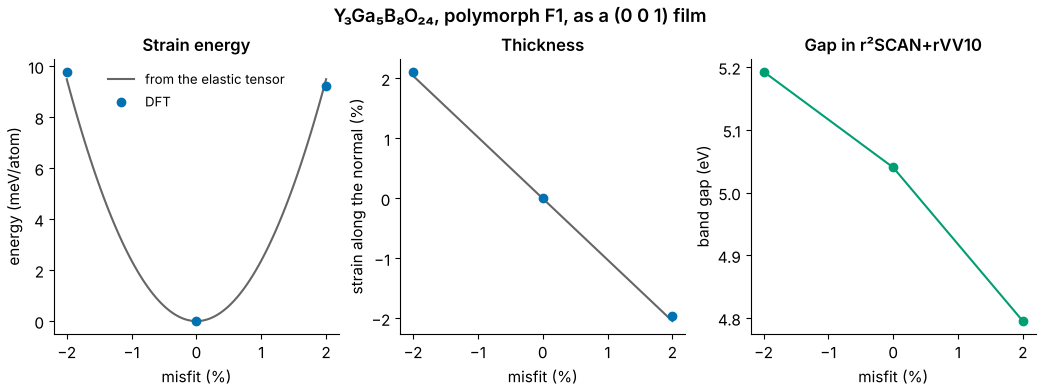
The strain energy of polymorph F1 when its (0 0 1) plane is stretched or squeezed equally in all directions (left), and its strain along the normal (middle) and its gap in DFT (right). The grey lines are what the elastic tensor predicts.

### How far to trust it

The error bars are those of the fits, and leave out the functional's error and the effect of temperature. These runs follow this polymorph alone, in its own cell and symmetry, so they would miss most transitions. These gaps are those of r²SCAN+rVV10, which are usually too small, so their changes mean more than their sizes.
